# Inelastic neutron scattering: K6CaPbSe4O12F2, polymorph F2

The nominal charges in K6CaPbSe4O12F2 are K +1, Ca +2, Pb +2, Se +4, O -2 and F -1.

The phonons here are calculated in the learned interatomic potential that was used for the structure search.

A neutron that creates a phonon loses that phonon's energy, so the scattering at each momentum transfer Q maps the spectrum. For one mode of angular frequency ω and eigenvector e, the strength is |Σ b·exp(−Q·U·Q/2)·(Q·e)/√m|²·(n + 1)·ħ/(2ω). Σ runs over the primitive cell's N atoms, b is the natural element's coherent scattering length in pymatgen's table, U the atom's mean square displacement, m its mass and n the mode's occupation. The dynamical matrix is taken at Q with the atoms' positions in its phases, so e already holds the phase factor through which the atoms interfere. S(Q, E) is the sum of the strengths in an energy bin, averaged over the directions of Q, and divided by N and by the bin's width. Modes under 0.1 THz are left out.

Polymorph F2's values are those of ordering F2-1 (P1, 26 atoms) alone. It stands for 100% of the weight at 300 K, which is its own and that of any other orderings that weren't calculated and are assigned to it. It is periodic, so disorder among the sites isn't included.

## Polymorph F2

The phonons are the learned potential's, from a supercell of 364 atoms. In each of 40 shells of Q, 0.25 1/Å thick, 100 vectors were drawn at random. The table gives S(Q, E) in thousandths of fm² per meV and atom, averaged over ranges of Q in 1/Å. Empty rows are skipped. Below the optical modes the scattering comes from few of the vectors, and is the least sure. Warming fills the low modes, but its thermal factor also weakens every one-phonon line, so the warm spectrum can lie under the cold one at high energies.

| Energy (meV) | 20 K, Q 0 to 2 | 20 K, Q 2 to 4 | 20 K, Q 4 to 6 | 20 K, Q 6 to 8 | 20 K, Q 8 to 10 | 300 K, Q 2 to 10 |
| --- | --- | --- | --- | --- | --- | --- |
| 0.0 to 2.6 | 2.6 | 9.7 | 40.0 | 65.1 | 125.7 | 270.6 |
| 2.6 to 5.2 | 3.3 | 33.5 | 95.9 | 149.3 | 234.4 | 370.5 |
| 5.2 to 7.8 | 5.6 | 46.7 | 130.1 | 207.5 | 320.8 | 341.7 |
| 7.8 to 10.4 | 6.1 | 49.0 | 142.1 | 227.5 | 340.1 | 279.9 |
| 10.4 to 13.0 | 4.9 | 40.6 | 114.0 | 181.0 | 268.9 | 182.0 |
| 13.0 to 15.6 | 5.0 | 39.4 | 106.5 | 175.4 | 249.8 | 148.3 |
| 15.6 to 18.3 | 4.9 | 36.3 | 97.2 | 157.9 | 227.6 | 119.3 |
| 18.3 to 20.9 | 4.9 | 34.2 | 90.0 | 152.6 | 220.5 | 103.5 |
| 20.9 to 23.5 | 4.5 | 31.2 | 81.1 | 134.5 | 188.1 | 83.1 |
| 23.5 to 26.1 | 2.9 | 20.4 | 52.6 | 89.9 | 120.8 | 51.2 |
| 26.1 to 28.7 | 1.5 | 12.2 | 28.1 | 50.0 | 72.0 | 27.9 |
| 28.7 to 31.3 | 0.5 | 3.5 | 9.2 | 14.9 | 22.9 | 8.3 |
| 31.3 to 33.9 | 0.3 | 2.1 | 5.7 | 10.0 | 13.7 | 5.8 |
| 33.9 to 36.5 | 0.2 | 1.2 | 3.6 | 6.3 | 8.4 | 3.4 |
| 36.5 to 39.1 | 0.2 | 0.9 | 2.5 | 5.8 | 6.7 | 2.7 |
| 39.1 to 41.7 | 0.5 | 3.5 | 8.8 | 15.6 | 20.8 | 8.3 |
| 41.7 to 44.3 | 0.0 | 0.2 | 0.3 | 0.5 | 0.8 | 0.3 |
| 44.3 to 46.9 | 2.7 | 14.6 | 37.9 | 64.0 | 90.1 | 27.5 |
| 46.9 to 49.6 | 1.8 | 10.2 | 26.0 | 44.8 | 64.4 | 18.4 |
| 49.6 to 52.2 | 0.8 | 4.9 | 12.6 | 22.0 | 32.4 | 9.0 |
| 52.2 to 54.8 | 0.7 | 4.1 | 9.9 | 18.7 | 25.7 | 7.4 |
| 54.8 to 57.4 | 0.9 | 5.6 | 14.4 | 25.1 | 35.0 | 10.0 |
| 57.4 to 60.0 | 0.4 | 2.6 | 7.0 | 12.6 | 18.0 | 5.1 |
| 83.5 to 86.1 | 0.1 | 1.0 | 2.1 | 3.9 | 5.2 | 1.7 |
| 86.1 to 88.7 | 0.3 | 1.8 | 3.8 | 7.4 | 9.9 | 3.1 |
| 88.7 to 91.3 | 0.5 | 3.7 | 8.1 | 15.4 | 21.7 | 6.2 |
| 91.3 to 93.9 | 0.0 | 0.4 | 0.8 | 1.4 | 1.8 | 0.5 |
| 93.9 to 96.5 | 0.4 | 3.5 | 7.2 | 13.8 | 19.8 | 5.3 |
| 96.5 to 99.1 | 0.4 | 3.4 | 7.0 | 12.7 | 18.4 | 5.0 |
| 99.1 to 101.7 | 0.6 | 3.5 | 7.4 | 14.9 | 21.0 | 5.6 |
| 101.7 to 104.3 | 0.5 | 2.2 | 5.1 | 9.8 | 13.5 | 3.5 |
| 104.3 to 106.9 | 0.1 | 1.1 | 1.9 | 4.1 | 4.9 | 1.5 |
| 106.9 to 109.5 | 0.6 | 2.5 | 5.5 | 11.5 | 15.3 | 4.2 |
| 109.5 to 112.2 | 0.2 | 0.8 | 1.8 | 3.5 | 5.0 | 1.4 |

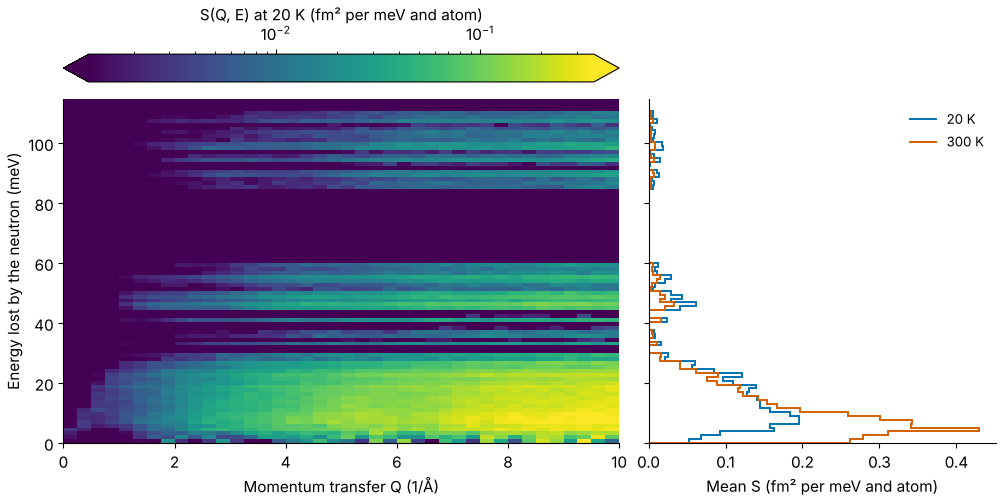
The coherent one-phonon scattering by a powder of F2 at 20 K (left, on a logarithmic scale), and its mean over Q from 2 to 10 1/Å at two temperatures (right). The speckle comes from sampling 100 vectors in each shell of Q.

These are the peaks of the mean spectrum at 20 K. A peak is a bin, 1.30 meV wide, that stands over three combined standard errors above the dip between it and any higher one. The search starts after the first bin that lies wholly above 0.1 THz, and at most the ten highest are listed.

| Energy (meV) | THz | S (fm² per meV and atom) | Standard error of S over ten batches of directions |
| --- | --- | --- | --- |
| 7.2 | 1.73 | 0.1953 | ±0.0037 |
| 18.9 | 4.57 | 0.1394 | ±0.0020 |
| 22.8 | 5.52 | 0.1208 | ±0.0019 |
| 29.3 | 7.09 | 0.0253 | ±0.0008 |
| 33.3 | 8.04 | 0.0158 | ±0.0004 |
| 41.1 | 9.93 | 0.0244 | ±0.0008 |
| 46.3 | 11.19 | 0.0620 | ±0.0009 |
| 48.9 | 11.82 | 0.0438 | ±0.0006 |
| 55.4 | 13.40 | 0.0289 | ±0.0004 |
| 98.5 | 23.81 | 0.0187 | ±0.0002 |

## Limits

As a test, six supercells were drawn from the harmonic phonons' own distribution of displacements, with zero-point motion. This is the rms force that the harmonic constants miss in them, as a share of the whole, at the first of 100, 300 and 600 K where it passes 40%. A large share need not shift an element's mean frequency much.

| T (K) | All atoms of F2 | O | F | K | Ca | Se | Pb |
| --- | --- | --- | --- | --- | --- | --- | --- |
| 300 | 33% | 35% | 36% | 42% | 26% | 31% | 35% |
| 600 | 45% | 48% | 52% | 54% | 40% | 39% | 46% |

The bars cover the sampling alone. Incoherent scattering, absorption, scattering by several phonons and the modes' widths are left out, as is which Q and E an instrument can reach. With the force constants interpolated between the supercell's own wave vectors, F2 has imaginary modes down to 0.21i THz, which are left out of any sum that meets them. At q = (0, −1/6, 0) in the conventional cell's reciprocal axes, interpolation gives 0.21i THz, and a supercell that holds that wave vector gives 0.43 THz. So that mode is an artefact of the interpolation. In F2 45% of the rms force at 600 K isn't harmonic, so its values at that temperature and above are rough. For K in F2 42% of the rms force isn't harmonic at 300 K, so that element's motion is rough from there. No separate long-range electric term is added to the phonons, so the splitting of longitudinal from transverse optical modes is missing at Γ and rough near it.
